# Permittivity and Born charges: Tb2H5Cl, polymorph S1

The nominal charges in Tb2H5Cl are Tb +3, H -1 and Cl -1.

## The electrons' response

A steady field polarises the electrons while the nuclei stay where they are. Density-functional perturbation theory gives that response, local fields included, here in r²SCAN in our DFT code, starting from a mesh of 7×7×2 k-points. The cell is the one that was relaxed for the vibrations, in r²SCAN+rVV10, and the axes are its Cartesian ones. The gap in this run is 0.78 eV.

It printed the following, with the sites numbered from 0 in the order H1, H2, H3, H4, H5, H6, H7, H8, H9, H10, H11, H12, H13, H14, H15, H16, H17, H18, H19, H20, H21, H22, H23, H24, H25, H26, H27, H28, H29, H30, Cl1, Cl2, Cl3, Cl4, Cl5, Cl6, Tb1, Tb2, Tb3, Tb4, Tb5, Tb6, Tb7, Tb8, Tb9, Tb10, Tb11, Tb12.

```
  ε∞ (high-frequency dielectric tensor):
        6.042656    -0.000153     0.000279
       -0.000153     6.042700     0.000155
        0.000279     0.000155     4.466652
  Born effective charges Z* (e; rows j = field, columns β = displacement):
    site 0:
        -1.34653   -0.01317    0.00085
         0.01365   -1.35049    0.00115
         0.00029   -0.00016   -0.35689
    site 1:
        -1.12674   -0.12410    0.03026
        -0.12580   -1.05013   -0.10485
         0.03310   -0.06239   -0.85547
    site 2:
        -1.25575    0.03979   -0.00967
         0.03685   -1.17875   -0.05232
         0.00449    0.00262   -0.95454
    site 3:
        -1.35140   -0.00923   -0.00107
         0.00893   -1.35484    0.00054
        -0.00008    0.00029   -0.33404
    site 4:
        -1.12893   -0.01490   -0.04062
        -0.00764   -0.98267   -0.00158
        -0.03121   -0.01781   -0.81961
    site 5:
        -0.95944    0.02947   -0.10624
         0.02781   -1.21852    0.02584
        -0.07133    0.00286   -0.85616
    site 6:
        -1.22704   -0.05269   -0.03569
        -0.05736   -1.20680    0.03697
         0.00155   -0.00379   -0.95488
    site 7:
        -1.43569   -0.00176   -0.00289
         0.00204   -1.44051   -0.00019
        -0.00026    0.00002   -0.34690
    site 8:
        -1.02700    0.06566    0.02632
         0.07340   -1.08439   -0.03774
         0.03228   -0.01923   -0.81878
    site 9:
        -1.33844    0.00413   -0.00118
        -0.00410   -1.34221   -0.00013
        -0.00001   -0.00022   -0.38676
    site 10:
        -1.35140   -0.00923   -0.00107
         0.00893   -1.35484    0.00054
        -0.00008    0.00029   -0.33404
    site 11:
        -0.95944    0.02947   -0.10624
         0.02781   -1.21852    0.02584
        -0.07133    0.00286   -0.85616
    site 12:
        -1.22704   -0.05269   -0.03569
        -0.05736   -1.20680    0.03697
         0.00155   -0.00379   -0.95488
    site 13:
        -1.34653   -0.01317    0.00085
         0.01365   -1.35049    0.00115
         0.00029   -0.00016   -0.35689
    site 14:
        -1.02700    0.06566    0.02632
         0.07340   -1.08439   -0.03774
         0.03228   -0.01923   -0.81878
    site 15:
        -1.12674   -0.12410    0.03026
        -0.12580   -1.05013   -0.10485
         0.03310   -0.06239   -0.85547
    site 16:
        -1.25575    0.03979   -0.00967
         0.03685   -1.17875   -0.05232
         0.00449    0.00262   -0.95454
    site 17:
        -1.33844    0.00413   -0.00118
        -0.00410   -1.34221   -0.00013
        -0.00001   -0.00022   -0.38676
    site 18:
        -1.12893   -0.01490   -0.04062
        -0.00764   -0.98267   -0.00158
        -0.03121   -0.01781   -0.81961
    site 19:
        -1.43569   -0.00176   -0.00289
         0.00204   -1.44051   -0.00019
        -0.00026    0.00002   -0.34690
    site 20:
        -1.34137    0.01451   -0.00014
        -0.01452   -1.34515   -0.00033
         0.00047    0.00004   -0.34706
    site 21:
        -1.17588    0.09725    0.07314
         0.09560   -1.00144    0.07899
         0.03796    0.06020   -0.85625
    site 22:
        -1.16071    0.01809    0.05358
         0.01411   -1.27307    0.01535
        -0.00259    0.00201   -0.95334
    site 23:
        -1.34137    0.01451   -0.00014
        -0.01452   -1.34515   -0.00033
         0.00047    0.00004   -0.34706
    site 24:
        -1.00766   -0.06241    0.02282
        -0.05477   -1.10422    0.03996
         0.00116    0.03727   -0.81792
    site 25:
        -1.17588    0.09725    0.07314
         0.09560   -1.00144    0.07899
         0.03796    0.06020   -0.85625
    site 26:
        -1.16071    0.01809    0.05358
         0.01411   -1.27307    0.01535
        -0.00259    0.00201   -0.95334
    site 27:
        -1.35830   -0.00311   -0.00191
         0.00340   -1.36210   -0.00039
         0.00011    0.00021   -0.37569
    site 28:
        -1.00766   -0.06241    0.02282
        -0.05477   -1.10422    0.03996
         0.00116    0.03727   -0.81792
    site 29:
        -1.35830   -0.00311   -0.00191
         0.00340   -1.36210   -0.00039
         0.00011    0.00021   -0.37569
    site 30:
        -1.18862   -0.03840    0.01585
        -0.03761   -1.24352    0.01145
         0.00015    0.00142   -1.14636
    site 31:
        -1.19765    0.04366    0.00236
         0.04270   -1.23425   -0.01982
         0.00072   -0.00085   -1.14673
    site 32:
        -1.19765    0.04366    0.00236
         0.04270   -1.23425   -0.01982
         0.00072   -0.00085   -1.14673
    site 33:
        -1.18862   -0.03840    0.01585
        -0.03761   -1.24352    0.01145
         0.00015    0.00142   -1.14636
    site 34:
        -1.26100   -0.00508   -0.01941
        -0.00499   -1.16775    0.00760
        -0.00145   -0.00019   -1.14896
    site 35:
        -1.26100   -0.00508   -0.01941
        -0.00499   -1.16775    0.00760
        -0.00145   -0.00019   -1.14896
    site 36:
         3.49673   -0.02348    0.04023
        -0.03022    3.64507   -0.04965
         0.06238    0.02385    2.11703
    site 37:
         3.83349   -0.01463   -0.06244
        -0.01507    3.63535   -0.00085
         0.00815    0.00846    2.37540
    site 38:
         3.66329   -0.08609    0.03184
        -0.08621    3.80528   -0.05365
        -0.01242   -0.00260    2.37538
    site 39:
         3.57910    0.07932    0.02017
         0.07112    3.56141    0.05983
        -0.05321    0.04210    2.11693
    site 40:
         3.57910    0.07932    0.02017
         0.07112    3.56141    0.05983
        -0.05321    0.04210    2.11693
    site 41:
         3.66329   -0.08609    0.03184
        -0.08621    3.80528   -0.05365
        -0.01242   -0.00260    2.37538
    site 42:
         3.83349   -0.01463   -0.06244
        -0.01507    3.63535   -0.00085
         0.00815    0.00846    2.37540
    site 43:
         3.49673   -0.02348    0.04023
        -0.03022    3.64507   -0.04965
         0.06238    0.02385    2.11703
    site 44:
         3.62740   -0.04382   -0.06398
        -0.05193    3.51402   -0.01222
        -0.01204   -0.06731    2.11603
    site 45:
         3.68813    0.10097    0.02780
         0.10061    3.77967    0.05605
         0.00179   -0.00681    2.37555
    site 46:
         3.68813    0.10097    0.02780
         0.10061    3.77967    0.05605
         0.00179   -0.00681    2.37555
    site 47:
         3.62740   -0.04382   -0.06398
        -0.05193    3.51402   -0.01222
        -0.01204   -0.06731    2.11603
  Z* charge neutrality: 2.454e-1 e pre-enforcement
  solved inside a basis spanned on kpoints, on 14×14×6 k-points, taken by the longest dipole's decay: ε∞ is read to err by 8.2e-2, Z* by 1.0e-1 e
```

From the change between its meshes, our DFT code puts the error of ε∞ at 0.082 and that of the charges at 0.1 e.

The principal values of the electronic permittivity ε∞ are 4.467, 6.043 and 6.043, with a mean of 5.517. Their square roots, 2.113, 2.458 and 2.458, are the refractive indices well below the gap and above the vibrations.

The log of the vibrations tells of the 4f electrons.

## Born charges

A Born charge Z*(αβ) is the dipole along α that appears for each Å that the atom moves along β, which is also the force along β in a field along α. The charges have to sum to zero over the cell. Our DFT code's raw ones missed that by 0.25 e, which it took off itself. The printed tensors come to the following in e, for one atom of each site:

| Site | Atoms | Mean | Principal values of the symmetric part |
| --- | --- | --- | --- |
| H1 | 2 | -1.018 | -1.35 -1.35 -0.36 |
| H2 | 2 | -1.011 | -1.22 -1.01 -0.81 |
| H3 | 2 | -1.130 | -1.27 -1.17 -0.95 |
| H4 | 2 | -1.013 | -1.35 -1.35 -0.33 |
| H5 | 2 | -0.977 | -1.13 -0.98 -0.82 |
| H6 | 2 | -1.011 | -1.22 -1.01 -0.81 |
| H7 | 2 | -1.130 | -1.27 -1.16 -0.95 |
| H8 | 2 | -1.074 | -1.44 -1.44 -0.35 |
| H9 | 2 | -0.977 | -1.14 -0.98 -0.81 |
| H10 | 2 | -1.022 | -1.34 -1.34 -0.39 |
| H21 | 2 | -1.011 | -1.35 -1.34 -0.35 |
| H22 | 2 | -1.011 | -1.22 -1.01 -0.81 |
| H23 | 2 | -1.129 | -1.28 -1.16 -0.95 |
| H25 | 2 | -0.977 | -1.14 -0.98 -0.81 |
| H28 | 2 | -1.032 | -1.36 -1.36 -0.38 |
| Cl1 | 2 | -1.193 | -1.26 -1.17 -1.14 |
| Cl2 | 2 | -1.193 | -1.26 -1.17 -1.15 |
| Cl5 | 2 | -1.193 | -1.26 -1.17 -1.15 |
| Tb1 | 2 | 3.086 | 2.12 3.49 3.65 |
| Tb2 | 2 | 3.281 | 2.37 3.63 3.84 |
| Tb3 | 2 | 3.281 | 2.37 3.62 3.85 |
| Tb4 | 2 | 3.086 | 2.11 3.50 3.65 |
| Tb9 | 2 | 3.086 | 2.11 3.50 3.65 |
| Tb10 | 2 | 3.281 | 2.37 3.62 3.85 |

The mean Born charges are -1.03 on H (nominally -1), -1.19 on Cl (nominally -1) and +3.18 on Tb (nominally +3). A Born charge differs from the ion's own charge because electrons shift along the bonds as their lengths change. The nominal charges are only those assumed for the formula, and needn't be the ions' own.

## The lattice's part

In a slow field the ions move too, along the modes that were calculated for the vibrations at Γ. A mode with the mass-weighted eigenvector e has the dipole p(α) = Σ Z*(αβ) e(β)/√m, summed over the atoms, and adds 4π(e²/4πε₀) p(α) p(β)/(V ω²) to the permittivity, where e²/4πε₀ = 14.400 eV Å.

For the mode that adds most, at 702 cm⁻¹ (Au), |p|² is 15.97810 e²/amu, ω² is 1.80979 eV/Å²/amu and V is 576.47 Å³. So it adds 4π × 14.400 × 15.97810/(576.47 × 1.80979) = 2.771 to the trace, or 0.924 to the mean. All the real modes that carry a dipole follow.

| cm⁻¹ | Symmetry | Dipole p (e/√amu) | Δε xx | yy | zz | yz | xz | xy | Mean |
| --- | --- | --- | --- | --- | --- | --- | --- | --- | --- |
| 52.7 | Au | 0.0004 -0.0580 0.0000 | 0.000 | 0.104 | 0.000 | 0.000 | 0.000 | -0.001 | 0.035 |
| 52.7 | Au | -0.0590 -0.0005 0.0000 | 0.107 | 0.000 | 0.000 | 0.000 | 0.000 | 0.001 | 0.036 |
| 89.1 | Au | -0.0006 -0.0005 0.0971 | 0.000 | 0.000 | 0.101 | -0.001 | -0.001 | 0.000 | 0.034 |
| 102.5 | Au | 0.0485 -0.0086 -0.0002 | 0.019 | 0.001 | 0.000 | 0.000 | 0.000 | -0.003 | 0.007 |
| 103.8 | Au | -0.0085 -0.0510 0.0001 | 0.001 | 0.021 | 0.000 | 0.000 | 0.000 | 0.003 | 0.007 |
| 107.7 | Au | 0.0004 0.0000 0.0746 | 0.000 | 0.000 | 0.041 | 0.000 | 0.000 | 0.000 | 0.014 |
| 114.1 | Au | 0.0071 0.0184 -0.0001 | 0.000 | 0.002 | 0.000 | 0.000 | 0.000 | 0.001 | 0.001 |
| 114.2 | Au | 0.0190 -0.0042 0.0001 | 0.002 | 0.000 | 0.000 | 0.000 | 0.000 | -0.001 | 0.001 |
| 118.4 | Au | -0.0002 -0.0001 -0.0271 | 0.000 | 0.000 | 0.004 | 0.000 | 0.000 | 0.000 | 0.001 |
| 137.3 | Au | 0.0043 -0.0011 0.0235 | 0.000 | 0.000 | 0.003 | 0.000 | 0.000 | 0.000 | 0.001 |
| 146.8 | Au | -0.1113 0.0321 0.0002 | 0.049 | 0.004 | 0.000 | 0.000 | 0.000 | -0.014 | 0.018 |
| 147.0 | Au | 0.0313 0.1089 0.0008 | 0.004 | 0.047 | 0.000 | 0.000 | 0.000 | 0.013 | 0.017 |
| 153.7 | Au | 0.0513 -0.1142 -0.0011 | 0.009 | 0.047 | 0.000 | 0.000 | 0.000 | -0.021 | 0.019 |
| 153.8 | Au | 0.1156 0.0516 -0.0019 | 0.048 | 0.010 | 0.000 | 0.000 | -0.001 | 0.022 | 0.019 |
| 155.4 | Au | -0.0063 0.0213 -0.0029 | 0.000 | 0.002 | 0.000 | 0.000 | 0.000 | 0.000 | 0.001 |
| 166.9 | Au | -0.2071 0.5791 -0.0001 | 0.131 | 1.028 | 0.000 | 0.000 | 0.000 | -0.368 | 0.386 |
| 166.9 | Au | -0.5767 -0.2084 -0.0007 | 1.019 | 0.133 | 0.000 | 0.000 | 0.001 | 0.368 | 0.384 |
| 174.7 | Au | 0.0054 -0.0037 -0.0353 | 0.000 | 0.000 | 0.003 | 0.000 | -0.001 | 0.000 | 0.001 |
| 174.9 | Au | 0.0024 0.0102 -0.0113 | 0.000 | 0.000 | 0.000 | 0.000 | 0.000 | 0.000 | 0.000 |
| 197.9 | Au | -0.1955 0.0036 -0.0001 | 0.083 | 0.000 | 0.000 | 0.000 | 0.000 | -0.002 | 0.028 |
| 201.6 | Au | -0.0028 -0.1897 -0.0002 | 0.000 | 0.076 | 0.000 | 0.000 | 0.000 | 0.001 | 0.025 |
| 233.2 | Au | -0.0117 0.0078 -0.0098 | 0.000 | 0.000 | 0.000 | 0.000 | 0.000 | 0.000 | 0.000 |
| 234.2 | Au | 0.0078 0.0128 0.0032 | 0.000 | 0.000 | 0.000 | 0.000 | 0.000 | 0.000 | 0.000 |
| 258.6 | Au | 0.0007 0.0001 -0.7164 | 0.000 | 0.000 | 0.655 | 0.000 | -0.001 | 0.000 | 0.218 |
| 272.7 | Au | -0.0020 -0.0003 0.0766 | 0.000 | 0.000 | 0.007 | 0.000 | 0.000 | 0.000 | 0.002 |
| 397.6 | Au | -0.0024 -0.0027 0.1762 | 0.000 | 0.000 | 0.017 | 0.000 | 0.000 | 0.000 | 0.006 |
| 526.5 | Au | -0.0107 0.0027 -0.0730 | 0.000 | 0.000 | 0.002 | 0.000 | 0.000 | 0.000 | 0.001 |
| 576.0 | Au | 0.0008 0.0079 0.0020 | 0.000 | 0.000 | 0.000 | 0.000 | 0.000 | 0.000 | 0.000 |
| 601.2 | Au | 0.0040 -0.0006 -0.8260 | 0.000 | 0.000 | 0.161 | 0.000 | -0.001 | 0.000 | 0.054 |
| 626.6 | Au | -0.7065 3.2127 -0.0004 | 0.109 | 2.244 | 0.000 | 0.000 | 0.000 | -0.493 | 0.784 |
| 626.7 | Au | 3.2022 0.7102 0.0005 | 2.229 | 0.110 | 0.000 | 0.000 | 0.000 | 0.494 | 0.780 |
| 701.5 | Au | 0.0608 -3.9968 0.0007 | 0.001 | 2.771 | 0.000 | 0.000 | 0.000 | -0.042 | 0.924 |
| 701.7 | Au | 3.9871 0.0606 -0.0019 | 2.756 | 0.001 | 0.000 | 0.000 | -0.001 | 0.042 | 0.919 |
| 709.3 | Au | 0.0052 0.0388 0.1218 | 0.000 | 0.000 | 0.003 | 0.001 | 0.000 | 0.000 | 0.001 |
| 740.6 | Au | -0.0037 0.0041 -0.4603 | 0.000 | 0.000 | 0.033 | 0.000 | 0.000 | 0.000 | 0.011 |
| 793.1 | Au | 0.0027 0.0017 -0.0872 | 0.000 | 0.000 | 0.001 | 0.000 | 0.000 | 0.000 | 0.000 |
| 802.2 | Au | 0.1160 -0.3794 0.0002 | 0.002 | 0.019 | 0.000 | 0.000 | 0.000 | -0.006 | 0.007 |
| 802.5 | Au | -0.3881 -0.1181 0.0032 | 0.020 | 0.002 | 0.000 | 0.000 | 0.000 | 0.006 | 0.007 |
| 868.9 | Au | -0.0175 -0.0047 -0.2842 | 0.000 | 0.000 | 0.009 | 0.000 | 0.001 | 0.000 | 0.003 |
| 882.5 | Au | -2.0347 -0.3434 0.0046 | 0.454 | 0.013 | 0.000 | 0.000 | -0.001 | 0.077 | 0.156 |
| 882.7 | Au | -0.3417 2.0499 -0.0015 | 0.013 | 0.460 | 0.000 | 0.000 | 0.000 | -0.077 | 0.158 |
| 926.6 | Au | 1.6871 -0.0554 0.0013 | 0.283 | 0.000 | 0.000 | 0.000 | 0.000 | -0.009 | 0.094 |
| 926.6 | Au | 0.0568 1.6924 0.0009 | 0.000 | 0.285 | 0.000 | 0.000 | 0.000 | 0.010 | 0.095 |
| 933.3 | Au | 0.5015 0.0045 -0.0031 | 0.025 | 0.000 | 0.000 | 0.000 | 0.000 | 0.000 | 0.008 |
| 933.4 | Au | -0.0067 0.4878 -0.0002 | 0.000 | 0.023 | 0.000 | 0.000 | 0.000 | 0.000 | 0.008 |
| 978.1 | Au | -0.0015 0.0023 1.0659 | 0.000 | 0.000 | 0.101 | 0.000 | 0.000 | 0.000 | 0.034 |
| 1026.4 | Au | 0.0006 0.0035 -0.3289 | 0.000 | 0.000 | 0.009 | 0.000 | 0.000 | 0.000 | 0.003 |
| 1028.5 | Au | -0.0016 -0.0002 0.3838 | 0.000 | 0.000 | 0.012 | 0.000 | 0.000 | 0.000 | 0.004 |
| 1085.3 | Au | 0.8288 0.1473 -0.0070 | 0.050 | 0.002 | 0.000 | 0.000 | 0.000 | 0.009 | 0.017 |
| 1085.5 | Au | -0.1496 0.8321 -0.0010 | 0.002 | 0.050 | 0.000 | 0.000 | 0.000 | -0.009 | 0.017 |
| 1144.0 | Au | 0.0039 -0.0016 -3.5766 | 0.000 | 0.000 | 0.834 | 0.000 | -0.001 | 0.000 | 0.278 |
| 1175.2 | Au | -0.0428 0.3135 -0.0262 | 0.000 | 0.006 | 0.000 | -0.001 | 0.000 | -0.001 | 0.002 |
| 1175.8 | Au | 0.3123 0.0469 0.0014 | 0.006 | 0.000 | 0.000 | 0.000 | 0.000 | 0.001 | 0.002 |
| 1221.5 | Au | -0.0018 0.0013 -0.3306 | 0.000 | 0.000 | 0.006 | 0.000 | 0.000 | 0.000 | 0.002 |
| 1244.6 | Au | 0.2022 0.0120 -0.0076 | 0.002 | 0.000 | 0.000 | 0.000 | 0.000 | 0.000 | 0.001 |
| 1244.7 | Au | -0.0124 0.2030 -0.0004 | 0.000 | 0.002 | 0.000 | 0.000 | 0.000 | 0.000 | 0.001 |
| 1299.2 | Au | 1.3884 -0.1537 0.0003 | 0.097 | 0.001 | 0.000 | 0.000 | 0.000 | -0.011 | 0.033 |
| 1299.3 | Au | 0.1538 1.3961 0.0001 | 0.001 | 0.099 | 0.000 | 0.000 | 0.000 | 0.011 | 0.033 |
| 1307.5 | Au | -0.0047 0.0081 0.2823 | 0.000 | 0.000 | 0.004 | 0.000 | 0.000 | 0.000 | 0.001 |
| 1308.7 | Au | -0.6304 -0.8493 0.0017 | 0.020 | 0.036 | 0.000 | 0.000 | 0.000 | 0.027 | 0.019 |
| 1308.8 | Au | 0.8412 -0.6272 0.0007 | 0.035 | 0.020 | 0.000 | 0.000 | 0.000 | -0.026 | 0.018 |
| 1322.8 | Au | -0.8679 1.7642 -0.0002 | 0.037 | 0.152 | 0.000 | 0.000 | 0.000 | -0.075 | 0.063 |
| 1322.8 | Au | -1.7565 -0.8609 0.0003 | 0.150 | 0.036 | 0.000 | 0.000 | 0.000 | 0.074 | 0.062 |
| 1328.7 | Au | -1.2913 -0.1256 -0.0004 | 0.081 | 0.001 | 0.000 | 0.000 | 0.000 | 0.008 | 0.027 |
| 1328.8 | Au | 0.1194 -1.2874 -0.0005 | 0.001 | 0.080 | 0.000 | 0.000 | 0.000 | -0.007 | 0.027 |
| 1379.7 | Au | -0.0214 -0.3502 -0.0017 | 0.000 | 0.005 | 0.000 | 0.000 | 0.000 | 0.000 | 0.002 |
| 1379.8 | Au | 0.3500 -0.0234 -0.0001 | 0.005 | 0.000 | 0.000 | 0.000 | 0.000 | 0.000 | 0.002 |
| 1402.1 | Au | 1.3474 0.0527 -0.0002 | 0.079 | 0.000 | 0.000 | 0.000 | 0.000 | 0.003 | 0.026 |
| 1402.5 | Au | -0.0528 1.3539 -0.0001 | 0.000 | 0.080 | 0.000 | 0.000 | 0.000 | -0.003 | 0.027 |

With ε∞, the static permittivity is:

```
13.974   0.001  -0.004
 0.001  14.013  -0.001
-0.004  -0.001   6.474
```

Its principal values are 6.47, 13.97 and 14.01, with a mean of 11.49, of which the lattice gives 52%. It is the value at fixed cell shape, harmonic and at 0 K.

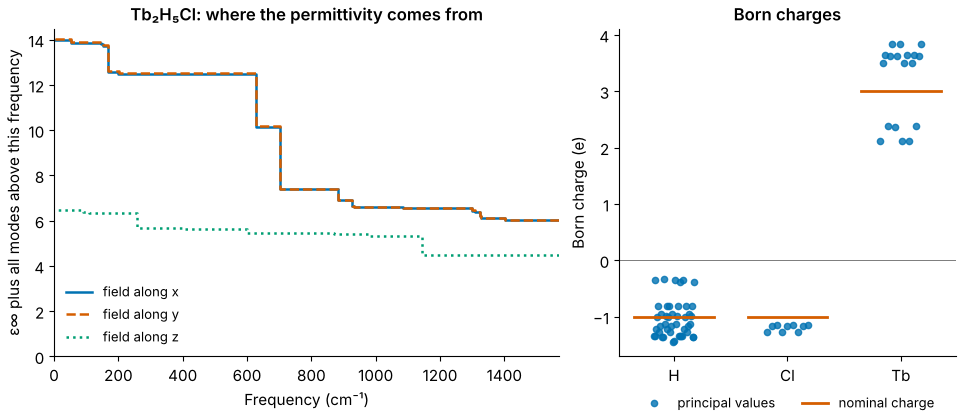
Left: the diagonal entries of the permittivity of polymorph S1 of Tb2H5Cl, as ε∞ plus what each real polar mode adds, summed from the highest mode down, so that they reach the static values at zero frequency. Right: the three principal values of the Born charge of each site, by element.

## Longitudinal modes

A long longitudinal wave of polarisation carries its own field, which stiffens it. For a wave along the unit vector q, the dynamical matrix gains 4π(e²/4πε₀) (q·p)(q·p)′/(V q·ε∞·q) between any two polar modes. The table has the polar modes' frequencies in cm⁻¹, in order, without that field and for waves along each axis. A row needn't be one mode throughout, since the field mixes them.

| No field | q along x | q along y | q along z |
| --- | --- | --- | --- |
| 52.7 | 52.7 | 52.7 | 52.7 |
| 52.7 | 52.9 | 52.9 | 52.7 |
| 89.1 | 89.1 | 89.1 | 89.8 |
| 102.5 | 102.6 | 102.5 | 102.5 |
| 103.8 | 103.8 | 103.9 | 103.8 |
| 107.7 | 107.7 | 107.7 | 108.0 |
| 114.1 | 114.1 | 114.1 | 114.1 |
| 114.2 | 114.3 | 114.2 | 114.2 |
| 118.4 | 118.4 | 118.4 | 118.4 |
| 137.3 | 137.3 | 137.3 | 137.3 |
| 146.8 | 146.9 | 146.8 | 146.8 |
| 147.0 | 147.0 | 147.1 | 147.0 |
| 153.7 | 153.7 | 153.7 | 153.7 |
| 153.8 | 154.0 | 153.9 | 153.8 |
| 155.4 | 155.4 | 155.5 | 155.4 |
| 166.9 | 166.9 | 166.9 | 166.9 |
| 166.9 | 174.2 | 174.2 | 166.9 |
| 174.7 | 174.7 | 174.7 | 174.7 |
| 174.9 | 174.9 | 174.9 | 174.9 |
| 197.9 | 198.8 | 197.9 | 197.9 |
| 201.6 | 201.6 | 202.3 | 201.6 |
| 233.2 | 233.2 | 233.2 | 233.2 |
| 234.2 | 234.2 | 234.2 | 234.2 |
| 258.6 | 258.6 | 258.6 | 271.4 |
| 272.7 | 272.7 | 272.7 | 274.4 |
| 397.6 | 397.6 | 397.6 | 398.2 |
| 526.5 | 526.5 | 526.5 | 526.6 |
| 576.0 | 576.0 | 576.0 | 576.0 |
| 601.2 | 601.2 | 601.2 | 609.5 |
| 626.6 | 626.6 | 626.7 | 626.6 |
| 626.7 | 651.8 | 651.8 | 626.7 |
| 701.5 | 701.5 | 701.7 | 701.5 |
| 701.7 | 709.3 | 709.3 | 701.7 |
| 709.3 | 740.6 | 740.6 | 709.4 |
| 740.6 | 793.1 | 793.1 | 742.7 |
| 793.1 | 798.8 | 798.7 | 793.1 |
| 802.2 | 802.2 | 802.4 | 802.2 |
| 802.5 | 817.6 | 817.5 | 802.5 |
| 868.9 | 868.9 | 868.9 | 869.5 |
| 882.5 | 882.7 | 882.5 | 882.5 |
| 882.7 | 907.4 | 907.6 | 882.7 |
| 926.6 | 926.6 | 926.6 | 926.6 |
| 926.6 | 932.8 | 932.9 | 926.6 |
| 933.3 | 933.4 | 933.3 | 933.3 |
| 933.4 | 978.1 | 978.1 | 933.4 |
| 978.1 | 1003.4 | 1004.0 | 984.5 |
| 1026.4 | 1026.4 | 1026.4 | 1026.8 |
| 1028.5 | 1028.5 | 1028.5 | 1029.4 |
| 1085.3 | 1085.5 | 1085.4 | 1085.3 |
| 1085.5 | 1094.9 | 1095.1 | 1085.5 |
| 1144.0 | 1144.0 | 1144.0 | 1175.2 |
| 1175.2 | 1175.2 | 1175.7 | 1175.8 |
| 1175.8 | 1176.5 | 1176.0 | 1219.5 |
| 1221.5 | 1221.5 | 1221.5 | 1244.6 |
| 1244.6 | 1244.7 | 1244.6 | 1244.7 |
| 1244.7 | 1244.8 | 1244.9 | 1255.1 |
| 1299.2 | 1299.3 | 1299.2 | 1299.2 |
| 1299.3 | 1302.7 | 1302.8 | 1299.3 |
| 1307.5 | 1307.5 | 1307.5 | 1308.7 |
| 1308.7 | 1308.7 | 1308.8 | 1308.8 |
| 1308.8 | 1311.5 | 1311.5 | 1309.2 |
| 1322.8 | 1322.8 | 1322.8 | 1322.8 |
| 1322.8 | 1326.9 | 1327.0 | 1322.8 |
| 1328.7 | 1328.8 | 1328.7 | 1328.7 |
| 1328.8 | 1367.4 | 1367.6 | 1328.8 |
| 1379.7 | 1379.7 | 1379.8 | 1379.7 |
| 1379.8 | 1381.5 | 1381.5 | 1379.8 |
| 1402.1 | 1402.5 | 1402.1 | 1402.1 |
| 1402.5 | 1434.9 | 1435.7 | 1402.5 |

The Lyddane–Sachs–Teller relation checks the bookkeeping: the product of the squared frequencies with the field, over that without it, has to equal ε(0)/ε∞ along q. Along x the product is 2.313, and 13.974/6.043 = 2.313. Along y the product is 2.319, and 14.013/6.043 = 2.319. Along z the product is 1.449, and 6.474/4.467 = 1.449.

Over all directions the highest polar vibration reaches 1436 cm⁻¹, against 1403 without the field.

## Error bars

The mean of ε∞ is 5.52 ± 0.09. Worked out again, it changes by 0.082 with ε∞ raised by the program's estimate of its error.

The mean static permittivity is 11.49 ± 0.33. Worked out again, it changes by 0.011 with every frequency raised by 0.08%, as the tests moved the first frozen mode, with its noise added in quadrature; by 0.316 with the Born charges raised by the program's estimate of their error; by 0.082 with ε∞ raised by the program's estimate of its error. In quadrature those give 0.326.

The error bars are numerical, and rounded up. They leave out the functional's own error, which is usually the larger, and all effects of temperature.

```
Our DFT code, r²SCAN, ε∞ and the Born charges: 48 atoms (P-1 at rest), 7×7×2 k-points, 500 eV, 10.6 min on one NVIDIA H100 GPU
```

## Limits

The static value is harmonic, at 0 K and fixed cell shape, and leaves out any conduction by ions or electrons. The gap in r²SCAN is 0.78 eV. Such functionals usually make gaps too narrow, which makes ε∞ too high. At a narrow gap ε∞ converges slowly with the k-points, and our DFT code's own estimate of that error, on which the error bars rest, can be too small.

Further known sources of error: the PAW files or their frozen cores.
